# Bound pairs of defects: PtPb3Cl10, polymorph S6

The nominal charges in PtPb3Cl10 are Pt +4, Pb +2 and Cl -1.

Defects of opposite charge attract, and two antisites that undo each other can sit side by side. So the cheapest neutral exchanges or pairs of vacancies were put in one cell and relaxed, the first on its chosen site and the second on the nearest site of its kind. A vacancy near its own interstitial wasn't tried. Such a pair may heal, but where it doesn't it can be much cheaper than the two apart. Such a cell is neutral, but its dipole still meets its images. That is taken away as for two point charges, of the size that the two have when apart, in the static permittivity, and half of it joins the error bar, taken at their nominal charges if those are larger.

The supercell of 56 atoms, the settings of VASP's r²SCAN+rVV10, the formation energy and the crystal's chemical potentials are those of the native point defects. There the perfect cell's energy was −1170.7806 eV, and HSE06's band edges gave E_v = 1.002 eV and a gap of 2.79 eV.

## The Pb-on-Pt antisite with the Pt-on-Pb antisite

The two sites are 4.02 Å apart in the perfect crystal. VASP printed this energy after each step of the relaxation, in eV, and then these last iterations.

```
   1 F= -.11635507E+04 E0= -.11635422E+04  d E =-.169060E-01
   1 F= -.11660221E+04 E0= -.11660161E+04  d E =-.116602E+04
   2 F= -.11666118E+04 E0= -.11666117E+04  d E =-.116661E+04
   3 F= -.11668098E+04 E0= -.11668098E+04  d E =-.116681E+04
   4 F= -.11671184E+04 E0= -.11671184E+04  d E =-.116712E+04
   5 F= -.11672543E+04 E0= -.11672543E+04  d E =-.116725E+04
   6 F= -.11673741E+04 E0= -.11673741E+04  d E =-.116737E+04
   7 F= -.11675585E+04 E0= -.11675585E+04  d E =-.116756E+04
   8 F= -.11676701E+04 E0= -.11676701E+04  d E =-.116767E+04
   9 F= -.11678563E+04 E0= -.11678563E+04  d E =-.116786E+04
  10 F= -.11679362E+04 E0= -.11679362E+04  d E =-.116794E+04
  11 F= -.11679677E+04 E0= -.11679677E+04  d E =-.116797E+04
  12 F= -.11679971E+04 E0= -.11679971E+04  d E =-.116800E+04
  13 F= -.11680090E+04 E0= -.11680090E+04  d E =-.116801E+04
  14 F= -.11680167E+04 E0= -.11680167E+04  d E =-.116802E+04
  15 F= -.11680217E+04 E0= -.11680217E+04  d E =-.116802E+04
  16 F= -.11680257E+04 E0= -.11680257E+04  d E =-.116803E+04
  17 F= -.11680287E+04 E0= -.11680287E+04  d E =-.116803E+04
  18 F= -.11680308E+04 E0= -.11680308E+04  d E =-.116803E+04
   1 F= -.11680324E+04 E0= -.11680324E+04  d E =-.995542E-22
   1 F= -.11678767E+04 E0= -.11678767E+04  d E =-.214814E-11
   1 F= -.11680340E+04 E0= -.11680340E+04  d E =-.170116E-26

       N       E                     dE             d eps       ncg     rms          rms(c)
...
DAV:   8    -0.116803466701E+04    0.60420E-02   -0.39757E-02   600   0.577E-01    0.891E-01
DAV:   9    -0.116803345309E+04    0.12139E-02   -0.39306E-02   672   0.435E-01    0.391E-01
DAV:  10    -0.116803440415E+04   -0.95105E-03   -0.87601E-03   616   0.221E-01    0.318E-01
DAV:  11    -0.116803399291E+04    0.41124E-03   -0.13823E-03   584   0.101E-01    0.157E-01
DAV:  12    -0.116803392438E+04    0.68529E-04   -0.12606E-03   488   0.740E-02    0.762E-02
DAV:  13    -0.116803397012E+04   -0.45739E-04   -0.26169E-04   304   0.554E-02
   1 F= -.11680340E+04 E0= -.11680340E+04  d E =-.170116E-26

  free  energy   TOTEN  =     -1168.03397012 eV
  energy  without entropy=    -1168.03397012  energy(sigma->0) =    -1168.03397012
```

With the other k-point the same atoms gave this.

```
   1 F= -.11679373E+04 E0= -.11679373E+04  d E =-.507166E-22
```

Among the native defects, the two relaxed states gave these values.

| State | E_defect − E_perfect (eV) | Far atoms' constant (V) | E_corr (eV) | E_f against the pure elements, at E_F = 0 (eV) |
|---|---|---|---|---|
| Pb-on-Pt antisite at 0 | −5.340 | 0.000 | 0.000 | −0.79 |
| Pt-on-Pb antisite at 0 | 7.729 | 0.000 | 0.000 | 3.18 |

The pair's cell lies −1168.0340 − (−1170.7806) = 2.747 eV from the perfect one, and its largest force ended at 0.044 eV/Å. The relaxation and the second sampling of k took 31 min of wall time on 16 CPU cores. Far apart the two are cheapest at charges 0 and 0, where they cost (−5.340) + (0.000) + (7.729) + (0.000) = 2.390 eV, counting each one's difference and its correction. Their binding energy is 2.390 − (2.747) = −0.36 ± 0.06 eV, where a positive value means that they attract. The error bar covers the k-points, the corrections and the three relaxations, and leaves out strain between images and the functional. An exchange adds and removes nothing, so the pair costs 2.75 eV under any conditions.

At the undoped crystal's Fermi level at 600 K a lone defect can take another charge. In their lowest charges there, the two cost 2.39 eV when Cl-rich and 2.13 eV when Cl-poor, so against those the neutral pair is bound by −0.36 and −0.61 eV. A charged pair wasn't tried, and could bind more.

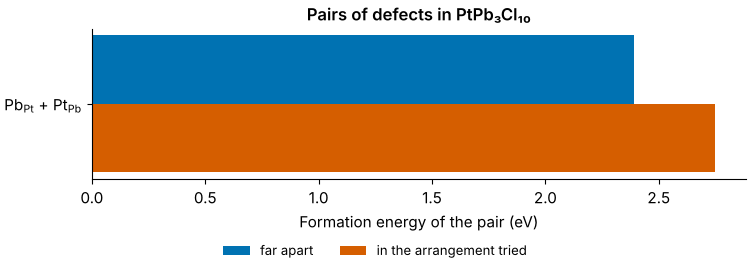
Each neutral pair's formation energy with its two defects far apart, and with the second on the nearest site of its kind to the first one's chosen site, which needn't be the closest pair in the crystal. The difference is their binding energy. A subscript is the site.

One arrangement of each pair was tried: the first defect on its chosen site, and the second on the nearest to that, which needn't be its own best. Another may bind more strongly.
